# Work function: V3Sn5ClO12, polymorph F1

The slabs' levels are VASP's, in r²SCAN+rVV10.

The nominal charges in V3Sn5ClO12 are V +5, Sn +2, Cl -1 and O -2.

## Set-up

The slabs are cut from F1-1, the ordering of polymorph F1 that stands for the most weight at 300 K, 93%. All the spins start parallel, as in the lowest order that fits the crystal's cell. No other order or filling of the orbitals was tried in the slabs. U is 2.7 eV on V, as calculated for this crystal. The crystal's cell and atoms were relaxed without U, and are kept. The slabs are those of the surface energies, with the same indices.

As it is calculated here the crystal is a metal, so it has a work function and no band edges. That is the energy from the Fermi level to the vacuum just outside a face.

## The (001) face

The slab has 63 atoms in 1 repeat of the crystal, and as cut is 11.5 Å thick. No thicker one was run in DFT.

This is VASP's electrostatic energy of an electron, averaged over planes, on the slab's own zero. Each pair is a height above the slab's middle in Å and the energy in eV.

```
−12.53 6.890; −12.03 6.890; −11.53 6.890; −11.03 6.890; −10.53 6.890; −10.03 6.889; −9.53 6.889; −9.03 6.889; −8.53 6.888; −8.03 6.887; −7.53 6.881; −7.03 6.843; −6.53 6.584; −6.03 4.629; −5.53 0.456; −5.03 −1.662; −4.53 −8.901; −4.03 −10.608; −3.53 −5.574; −3.03 −7.333; −2.53 −3.006; −2.03 −2.050; −1.53 −4.275; −1.03 −5.204; −0.53 −8.207; −0.03 −6.090; 0.47 −6.595; 0.97 −3.469; 1.47 −6.140; 1.97 −9.531; 2.47 −9.824; 2.97 −8.882; 3.47 −6.247; 3.97 −3.153; 4.47 −7.090; 4.97 −7.778; 5.47 −10.220; 5.97 −7.087; 6.47 0.440; 6.97 3.202; 7.47 3.895; 7.97 4.061; 8.47 4.099; 8.97 4.106; 9.47 4.107; 9.97 4.106; 10.47 4.105; 10.97 4.104; 11.47 4.104; 11.97 4.103; 12.47 4.103
```

The vacuum level, read 1.5 Å from the cell's edge, is 6.890 eV below the slab and 4.104 above it. It changes by 0.000 eV over the next 0.7 Å inward.

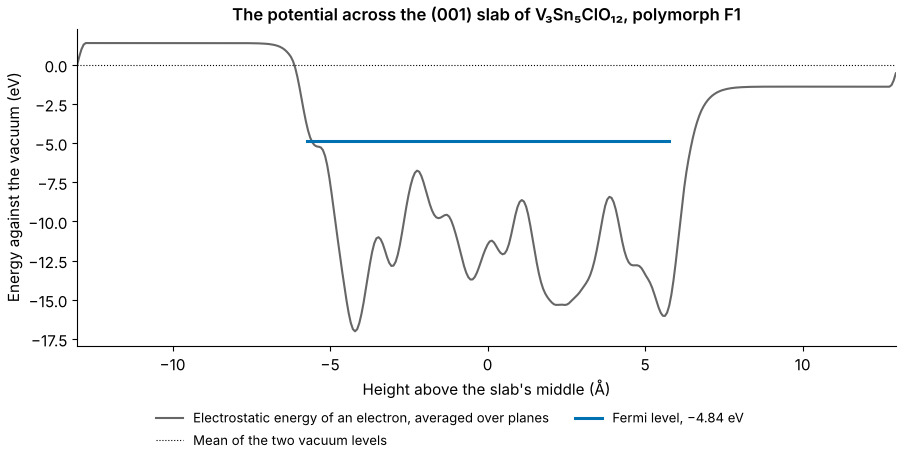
The potential across the (001) slab in r²SCAN+rVV10+U, with its Fermi level. The step at the cell's edge is the dipole correction.

```
 E-fermi :   0.6553     XC(G=0):  -6.0320     alpha+bet : -6.0303
```

The slab's Fermi level is 0.655 eV, so its work function is 6.23 and 3.45 eV below and above.

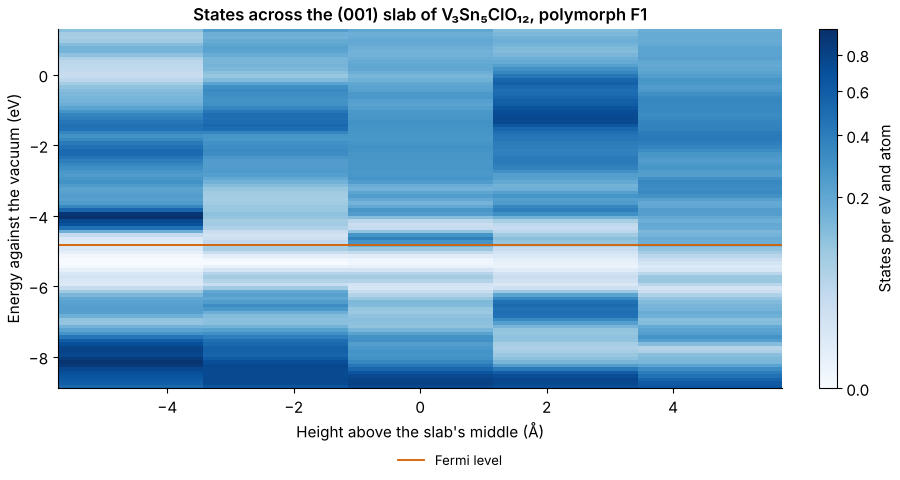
The density of states in slices across the (001) slab in r²SCAN+rVV10+U, counting only what lies within the atoms' spheres, with each atom shared between its two nearest slices. It comes from a 5×5×1 mesh with each level broadened by a Gaussian of 0.1 eV, so edges are blurred and a wide band can show false dips. The colour scale is stretched at its low end, so that faint states show.

## Result and limits

In r²SCAN+rVV10+U the work function is 6.24 and 3.45 eV on the two sides of (001). The faces are clean and in vacuum. Water, adsorbates or another termination add dipoles, which would move these levels. Spin–orbit coupling is left out. The error of U isn't in the bar. (001) is at PET-OMat's geometry, and has no error bar.

With the slabs' settings the crystal itself has forces of up to 1.00 eV/Å, so it is far from rest under U. No error bar covers that. The electronic cycles of (001) met their limit on the energy while the density's residual was still 0.048, so its levels against the vacuum are less sure than an error bar would say.
